# The orderings of Zn3Ag2As2O9 on framework F3

The nominal charges in Zn3Ag2As2O9 are Zn +2, Ag +1, As +5 and O -2. This lists ways in which its elements can be arranged on one framework, each relaxed, atoms and cell together. These energies come from a learned interatomic potential, not from DFT, and are for static structures at zero pressure.

Framework F3 was taken from state S11. In its cell of 48 atoms, Zn and Ag share sites, which gives 5005 arrangements. With the shared sites taken as alike it has space group P1, and 3 symmetry operations map the cell on itself. Symmetry leaves 1675 distinct ones, and all were relaxed. In 369 the atoms left the framework as they relaxed.

The mean cell, in Å and degrees: a 7.730, b 8.652, c 10.664, α 90.6, β 66.2, γ 96.1
Its other atoms, in fractional coordinates:
As 0.927 0.041 0.744
As 0.491 0.197 0.531
As 0.265 0.372 0.082
As 0.821 0.526 0.863
As 0.598 0.694 0.421
As 0.161 0.857 0.201
O 0.687 0.434 0.792
O 0.943 0.989 0.592
O 0.512 0.091 0.646
O 0.404 0.356 0.612
O 0.366 0.242 0.131
O 0.692 0.027 0.843
O 0.676 0.877 0.414
O 0.150 0.399 0.419
O 0.699 0.243 0.410
O 0.029 0.756 0.137
O 0.282 0.327 0.926
O 0.833 0.419 0.987
O 0.745 0.692 0.932
O 0.706 0.594 0.493
O 0.031 0.365 0.178
O 0.019 0.219 0.741
O 0.454 0.728 0.764
O 0.040 0.566 0.742
O 0.357 0.108 0.462
O 0.624 0.624 0.271
O 0.187 0.753 0.315
O 0.073 0.015 0.277
O 0.045 0.930 0.791
O 0.361 0.674 0.516
O 0.371 0.546 0.085
O 0.810 0.074 0.079
O 0.368 0.905 0.076
The shared sites:
1 0.483 0.162 0.841
2 0.817 0.081 0.270
3 0.532 0.514 0.702
4 0.655 0.901 0.627
5 0.571 0.118 0.085
6 0.861 0.519 0.155
7 0.160 0.420 0.599
8 0.868 0.856 0.032
9 0.009 0.236 0.949
10 0.910 0.449 0.418
11 0.167 0.844 0.501
12 0.487 0.753 0.936
13 0.178 0.178 0.376
14 0.345 0.560 0.287
15 0.229 0.770 0.746

Each line gives the elements on the shared sites in that order, the space group before relaxing if it isn't P1, the number of arrangements that symmetry makes the same as this one, the relaxed volume in Å³/atom, and the energy in meV per atom above the lowest state of Zn3Ag2As2O9 that the search found. These are the 100 lowest of the 1675, in no order.

Zn Zn Ag Zn Ag Ag Zn Zn Ag Zn Ag Zn Ag Zn Zn, ×3, 13.44, +32.9
Ag Zn Zn Ag Zn Ag Zn Ag Ag Ag Zn Zn Zn Zn Zn, ×3, 13.25, +27.9
Ag Zn Zn Zn Zn Ag Zn Ag Zn Ag Ag Zn Ag Zn Zn, ×3, 13.15, +33.1, left the framework
Ag Zn Zn Zn Zn Ag Zn Zn Zn Ag Ag Ag Zn Zn Ag, ×3, 13.25, +27.6
Ag Ag Zn Zn Ag Zn Zn Ag Zn Zn Ag Zn Zn Zn Ag, ×3, 13.46, +34.1
Ag Zn Zn Zn Ag Zn Zn Zn Ag Ag Zn Zn Ag Zn Ag, ×3, 13.53, +32.3
Ag Zn Zn Zn Ag Ag Zn Zn Zn Ag Ag Zn Zn Ag Zn, ×3, 13.11, +31.3
Ag Zn Ag Zn Zn Zn Zn Ag Zn Ag Zn Zn Ag Ag Zn, ×3, 13.69, +27.5, left the framework
Zn Zn Zn Zn Ag Ag Zn Zn Zn Zn Ag Zn Ag Ag Ag, ×3, 13.12, +29.3
Zn Zn Ag Zn Zn Ag Zn Ag Zn Ag Ag Zn Zn Zn Ag, ×3, 13.26, +32.1
Zn Zn Ag Ag Ag Zn Zn Zn Zn Ag Ag Zn Ag Zn Zn, ×3, 13.35, +34.9, left the framework
Zn Zn Zn Zn Zn Ag Zn Zn Ag Ag Ag Ag Zn Zn Ag, ×3, 13.55, +23.8
Ag Zn Zn Zn Zn Ag Zn Zn Ag Ag Ag Zn Zn Zn Ag, ×3, 13.05, +14.0
Ag Zn Ag Zn Ag Zn Zn Ag Zn Zn Zn Zn Ag Ag Zn, ×3, 13.71, +34.0
Zn Zn Ag Zn Ag Ag Zn Zn Zn Ag Ag Zn Zn Zn Ag, ×3, 13.11, +24.9
Ag Zn Ag Zn Ag Ag Zn Zn Zn Zn Ag Zn Ag Zn Zn, ×3, 13.11, +32.5, left the framework
Ag Zn Zn Zn Zn Ag Zn Ag Ag Zn Ag Zn Zn Zn Ag, ×3, 13.06, +27.1
Ag Ag Zn Zn Zn Ag Zn Zn Zn Ag Ag Zn Zn Zn Ag, ×3, 13.33, +32.5
Zn Zn Zn Ag Ag Ag Zn Zn Zn Ag Ag Zn Ag Zn Zn, ×3, 13.92, +30.9, left the framework
Zn Ag Zn Zn Ag Ag Zn Zn Zn Ag Ag Zn Ag Zn Zn, ×3, 13.49, +33.0, left the framework
Ag Zn Zn Zn Ag Zn Zn Ag Ag Zn Ag Zn Zn Zn Ag, ×3, 13.38, +34.5
Zn Zn Zn Ag Ag Ag Ag Zn Zn Ag Ag Zn Zn Zn Zn, ×3, 13.67, +34.6
Zn Ag Zn Zn Zn Ag Zn Zn Ag Ag Ag Zn Zn Zn Ag, ×3, 13.59, +35.2
Ag Zn Zn Ag Zn Ag Zn Zn Zn Ag Ag Zn Zn Ag Zn, ×3, 13.12, +30.4, left the framework
Ag Zn Zn Zn Ag Zn Ag Zn Zn Zn Ag Zn Ag Zn Ag, ×3, 13.69, +33.4
Ag Zn Zn Ag Zn Ag Zn Ag Zn Zn Ag Zn Zn Ag Zn, ×3, 13.24, +30.9
Ag Zn Zn Zn Ag Ag Ag Zn Zn Ag Zn Zn Zn Zn Ag, ×3, 13.26, +30.2
Ag Zn Zn Ag Zn Zn Zn Ag Zn Ag Zn Zn Ag Ag Zn, ×3, 13.59, +34.4, left the framework
Zn Ag Zn Zn Ag Ag Zn Zn Zn Ag Ag Zn Zn Zn Ag, ×3, 13.45, +34.2
Zn Zn Zn Ag Ag Ag Zn Zn Zn Ag Ag Zn Zn Zn Ag, ×3, 13.39, +21.7
Ag Zn Zn Ag Ag Ag Zn Ag Zn Ag Zn Zn Zn Zn Zn, ×3, 13.33, +23.3
Ag Zn Ag Zn Zn Zn Zn Ag Zn Ag Zn Zn Zn Ag Ag, ×3, 13.53, +33.6, left the framework
Ag Zn Ag Zn Ag Zn Zn Zn Zn Ag Zn Zn Zn Ag Ag, ×3, 13.69, +27.5
Ag Zn Ag Ag Ag Zn Zn Zn Zn Zn Ag Zn Ag Zn Zn, ×3, 13.31, +32.1
Ag Zn Zn Zn Zn Ag Zn Zn Ag Zn Ag Ag Zn Zn Ag, ×3, 13.57, +32.9
Zn Zn Ag Zn Ag Zn Zn Ag Zn Ag Zn Zn Ag Ag Zn, ×3, 13.76, +35.2, left the framework
Zn Zn Ag Zn Ag Ag Zn Zn Zn Ag Ag Zn Ag Zn Zn, ×3, 12.91, +31.1, left the framework
Zn Zn Zn Zn Zn Ag Zn Ag Ag Ag Ag Zn Zn Zn Ag, ×3, 13.40, +25.2
Ag Zn Ag Zn Ag Zn Zn Ag Zn Zn Zn Zn Zn Ag Ag, ×3, 13.60, +30.8
Ag Zn Zn Zn Zn Ag Zn Zn Ag Ag Ag Zn Ag Zn Zn, ×3, 13.23, +32.3
Ag Zn Zn Zn Zn Ag Zn Ag Zn Ag Ag Zn Zn Zn Ag, ×3, 13.05, +22.7
Zn Zn Zn Ag Ag Ag Ag Zn Zn Ag Zn Zn Zn Zn Ag, ×3, 14.34, +35.3
Ag Zn Zn Zn Ag Ag Zn Ag Zn Zn Ag Zn Zn Zn Ag, ×3, 13.14, +25.5
Ag Zn Ag Zn Zn Zn Zn Zn Ag Ag Zn Zn Ag Ag Zn, ×3, 13.81, +35.1, left the framework
Ag Zn Zn Zn Ag Ag Zn Zn Zn Ag Ag Zn Zn Zn Ag, ×1, 13.01, +7.9
Ag Zn Ag Ag Zn Ag Zn Ag Zn Ag Zn Zn Zn Zn Zn, ×3, 13.59, +28.0
Zn Zn Zn Ag Zn Ag Zn Ag Ag Ag Ag Zn Zn Zn Zn, ×3, 13.42, +32.5, left the framework
Ag Zn Ag Zn Ag Zn Zn Zn Zn Zn Ag Zn Ag Zn Ag, ×3, 13.48, +26.8
Ag Zn Zn Zn Ag Zn Zn Zn Zn Ag Ag Zn Zn Ag Ag, ×3, 13.17, +25.9
Ag Zn Ag Ag Zn Zn Zn Ag Zn Ag Zn Zn Zn Ag Zn, ×3, 13.57, +32.1
Ag Zn Zn Ag Ag Zn Zn Ag Zn Ag Zn Zn Ag Zn Zn, ×3, 13.51, +31.4, left the framework
Ag Zn Zn Zn Ag Zn Zn Ag Zn Zn Ag Zn Zn Ag Ag, ×3, 13.31, +27.6
Ag Zn Zn Zn Ag Ag Zn Zn Ag Ag Zn Zn Ag Zn Zn, ×3, 13.38, +32.5
Ag Zn Ag Zn Zn Ag Zn Ag Zn Ag Zn Zn Zn Zn Ag, ×3, 12.98, +25.0
Ag Zn Ag Zn Zn Zn Zn Ag Zn Zn Ag Zn Zn Ag Ag, ×3, 13.25, +31.9
Ag Zn Ag Zn Zn Zn Zn Zn Zn Ag Ag Zn Zn Ag Ag, ×3, 13.03, +32.4, left the framework
Zn Zn Ag Zn Ag Zn Zn Zn Ag Zn Ag Zn Ag Zn Ag, ×3, 13.77, +28.8
Ag Zn Ag Zn Ag Ag Zn Ag Zn Zn Zn Zn Zn Zn Ag, ×3, 12.98, +30.0, left the framework
Ag Zn Ag Zn Ag Ag Zn Zn Zn Ag Zn Zn Zn Zn Ag, ×3, 12.93, +28.7
Ag Zn Zn Ag Zn Ag Zn Ag Zn Ag Ag Zn Zn Zn Zn, ×3, 13.22, +22.9, left the framework
Ag Zn Zn Zn Zn Ag Zn Ag Zn Zn Ag Zn Zn Ag Ag, ×3, 13.07, +31.2
Ag Zn Zn Zn Zn Ag Zn Ag Ag Ag Ag Zn Zn Zn Zn, ×3, 13.12, +27.8, left the framework
Ag Zn Zn Ag Zn Ag Zn Ag Zn Ag Zn Zn Ag Zn Zn, ×3, 13.60, +29.3
Ag Zn Zn Zn Zn Ag Zn Zn Zn Ag Ag Zn Zn Ag Ag, ×3, 12.97, +27.3
Ag Zn Zn Zn Zn Ag Ag Zn Zn Ag Ag Zn Zn Zn Ag, ×3, 13.25, +30.3, left the framework
Ag Zn Ag Zn Zn Zn Zn Zn Zn Ag Zn Zn Ag Ag Ag, ×3, 13.86, +35.1, left the framework
Ag Zn Ag Ag Zn Ag Zn Zn Zn Ag Zn Zn Zn Ag Zn, ×3, 13.37, +34.8
Zn Zn Ag Ag Zn Ag Zn Ag Zn Ag Zn Zn Zn Zn Ag, ×3, 13.66, +25.5, left the framework
Ag Zn Zn Ag Zn Ag Ag Ag Zn Ag Zn Zn Zn Zn Zn, ×3, 13.79, +30.5
Zn Zn Zn Zn Zn Ag Ag Zn Ag Ag Ag Zn Zn Zn Ag, ×3, 13.54, +34.4, left the framework
Zn Zn Zn Zn Zn Ag Zn Zn Ag Ag Ag Zn Zn Ag Ag, ×3, 13.34, +29.7
Ag Zn Zn Ag Zn Ag Zn Ag Zn Ag Zn Zn Zn Ag Zn, ×3, 13.68, +33.6
Zn Zn Ag Zn Ag Ag Zn Zn Zn Zn Ag Zn Ag Ag Zn, ×3, 13.07, +32.2, left the framework
Ag Zn Ag Zn Ag Zn Zn Ag Ag Zn Zn Zn Zn Ag Zn, ×3, 13.88, +32.1, left the framework
Ag Zn Zn Ag Zn Ag Zn Zn Ag Ag Zn Zn Zn Zn Ag, ×3, 13.12, +30.0
Ag Zn Ag Ag Zn Ag Zn Ag Zn Zn Zn Zn Zn Zn Ag, ×3, 13.65, +33.5, left the framework
Ag Zn Ag Ag Zn Ag Zn Zn Zn Ag Zn Zn Zn Zn Ag, ×3, 13.36, +34.7
Ag Zn Zn Zn Ag Ag Zn Ag Zn Ag Ag Zn Zn Zn Zn, ×3, 13.03, +23.1
Zn Zn Zn Zn Ag Ag Zn Zn Zn Ag Ag Zn Ag Zn Ag, ×3, 13.10, +17.5
Zn Zn Ag Zn Ag Ag Zn Zn Zn Zn Ag Zn Zn Ag Ag, ×3, 13.27, +31.0
Ag Zn Zn Ag Zn Ag Zn Zn Ag Ag Zn Zn Ag Zn Zn, ×3, 13.69, +33.6
Zn Zn Zn Ag Zn Ag Zn Ag Ag Ag Zn Zn Zn Zn Ag, ×3, 13.44, +29.0
Ag Zn Zn Zn Zn Ag Zn Zn Ag Zn Ag Zn Zn Ag Ag, ×3, 13.30, +26.9, left the framework
Zn Zn Ag Zn Ag Ag Zn Zn Zn Zn Ag Zn Ag Zn Ag, ×3, 13.12, +34.1, left the framework
Ag Zn Zn Ag Zn Ag Zn Ag Zn Ag Zn Zn Zn Zn Ag, ×3, 13.31, +27.1
Ag Zn Zn Ag Zn Ag Ag Zn Ag Ag Zn Zn Zn Zn Zn, ×3, 13.45, +34.9, left the framework
Ag Zn Zn Zn Ag Zn Zn Zn Ag Zn Ag Zn Zn Ag Ag, ×3, 13.23, +27.5
Ag Zn Ag Zn Zn Ag Zn Ag Zn Ag Zn Zn Ag Zn Zn, ×3, 13.61, +27.0
Ag Zn Zn Zn Ag Ag Zn Zn Ag Ag Zn Zn Zn Zn Ag, ×3, 13.19, +27.0
Ag Zn Ag Zn Ag Ag Zn Zn Zn Ag Zn Zn Zn Ag Zn, ×3, 13.36, +25.2
Ag Zn Zn Zn Zn Zn Zn Ag Ag Zn Ag Zn Ag Zn Ag, ×3, 13.36, +32.8
Ag Zn Zn Ag Zn Ag Zn Ag Ag Zn Ag Zn Zn Zn Zn, ×3, 13.08, +34.4
Zn Zn Ag Zn Ag Zn Zn Ag Zn Zn Ag Zn Ag Zn Ag, ×3, 13.68, +34.4
Zn Zn Ag Zn Ag Zn Zn Zn Zn Ag Ag Zn Ag Zn Ag, ×3, 13.19, +31.7
Zn Zn Ag Ag Ag Ag Zn Zn Zn Ag Ag Zn Zn Zn Zn, ×3, 13.32, +32.4
Zn Zn Zn Zn Zn Zn Zn Zn Ag Ag Ag Ag Ag Zn Ag, ×3, 14.15, +34.4
Ag Zn Zn Zn Zn Zn Zn Zn Ag Ag Ag Zn Ag Zn Ag, ×3, 13.53, +29.6
Ag Zn Ag Zn Zn Zn Zn Zn Ag Zn Ag Zn Zn Ag Ag, ×3, 13.70, +32.9, left the framework
Ag Zn Zn Zn Ag Ag Zn Ag Zn Ag Zn Zn Ag Zn Zn, ×3, 13.32, +30.2
Ag Zn Ag Zn Zn Ag Zn Ag Zn Ag Zn Zn Zn Ag Zn, ×3, 13.69, +30.0

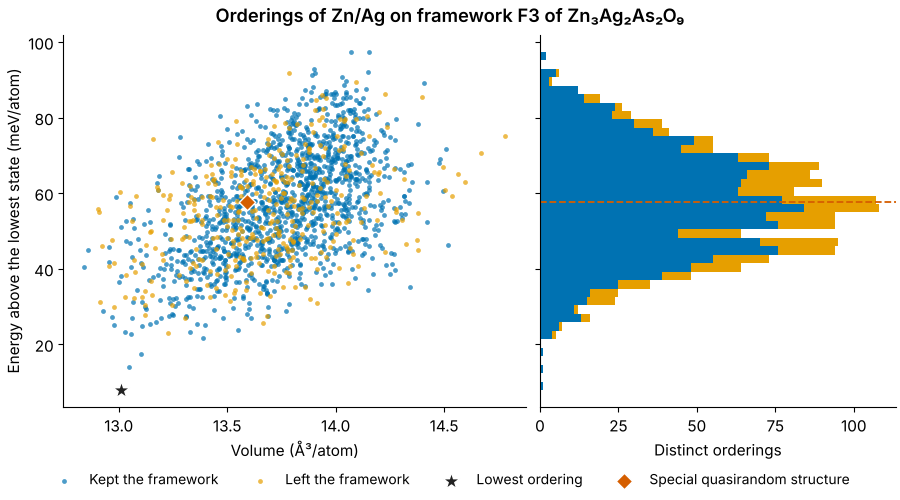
The 1,675 distinct orderings of Zn/Ag in the 48-atom cell of framework F3 lie from +7.9 to +97.4 meV/atom once relaxed. The special quasirandom structure lies at +57.6. The mean over all arrangements is +56.8. In 369 the atoms left the framework.
